# Phonon polaritons: K4TlSb6AuO18, polymorph F1

The nominal charges in K4TlSb6AuO18 are K +1, Tl +1, Sb +5, Au +1 and O -2.

## Ordering F1-14 (P1)

It stands for 64% of the polymorph at 300 K. Its modes are its own, so what follows isn't averaged with other orderings.

The modes are from r²SCAN+rVV10, and the response to a field from r²SCAN, in our DFT code.

Light and a polar vibration of the same frequency mix into a phonon polariton. Its wave vector is k = 2πν√ε(ν), where ε(ν) is ε∞ plus each mode's S/(ν₀² − ν²). The strengths S follow from the Born charges and the modes, and are printed in the log of the infrared spectrum.

With ε∞ of 3.654, 3.528 and 3.202 along x, y and z, and without damping, these give the following. A dash marks a negative permittivity, at which no wave travels. Only the diagonal is used, which is approximate in a crystal of this low symmetry.

| cm⁻¹ | ε xx | ε yy | ε zz | k/2π along x, y, z's fields (cm⁻¹) |
| --- | --- | --- | --- | --- |
| 10.4 | 8.54 | 8.59 | 6.74 | 30 30 27 |
| 20.4 | 8.68 | 8.81 | 6.83 | 60 61 53 |
| 30.4 | 9.04 | 9.66 | 7.05 | 91 94 81 |
| 40.4 | 9.90 | 7.36 | 6.96 | 127 110 107 |
| 50.4 | 8.60 | 10.59 | 7.79 | 148 164 141 |
| 60.4 | 7.90 | 7.71 | 7.94 | 170 168 170 |
| 70.4 | 8.04 | 8.34 | 10.04 | 200 203 223 |
| 80.4 | 8.60 | 9.55 | 3.95 | 236 248 160 |
| 90.4 | 8.30 | 7.64 | 7.40 | 260 250 246 |
| 100.4 | 8.37 | 8.79 | 6.37 | 290 298 253 |
| 110.4 | 5.00 | -4.40 | -2.78 | 247 – – |
| 120.4 | 9.95 | 9.34 | 8.07 | 380 368 342 |
| 130.4 | 10.11 | 19.49 | 7.08 | 415 576 347 |
| 140.4 | 3.21 | 3.44 | 6.95 | 252 260 370 |
| 150.4 | 33.50 | 25.71 | 120.38 | 870 763 1650 |
| 160.4 | -76.76 | -9.33 | -1780.49 | – – – |
| 170.4 | 6.92 | 6.54 | 6.48 | 448 436 434 |
| 180.4 | 7.61 | 7.52 | -36.07 | 498 495 – |
| 190.4 | 8.09 | 7.95 | -5.49 | 542 537 – |
| 200.4 | 7.80 | 8.20 | -0.26 | 560 574 – |
| 210.4 | 8.66 | 8.87 | 0.07 | 619 627 54 |
| 220.4 | 9.31 | 8.96 | 1.83 | 672 660 298 |
| 230.4 | 9.72 | 9.65 | 2.28 | 718 716 348 |
| 240.4 | 10.48 | 10.42 | 2.74 | 778 776 398 |
| 250.4 | 11.99 | 9.88 | 3.10 | 867 787 441 |
| 260.4 | 5.78 | 10.46 | 3.47 | 626 842 485 |
| 270.4 | 13.99 | 13.29 | 6.70 | 1012 986 700 |
| 280.4 | 13.50 | 16.40 | 3.28 | 1030 1136 508 |
| 290.4 | 21.62 | 21.93 | 3.64 | 1350 1360 554 |
| 300.4 | -40.58 | -76.75 | 3.13 | – – 531 |
| 310.4 | 11.59 | -3.57 | 3.79 | 1057 – 604 |
| 320.4 | 30.58 | 94.88 | 3.82 | 1772 3121 626 |
| 330.4 | -16.64 | -10.76 | 3.92 | – – 655 |
| 340.4 | -3.95 | -3.34 | 4.09 | – – 689 |
| 350.4 | -0.21 | -0.28 | 4.24 | – – 721 |
| 360.4 | 1.80 | 1.57 | 4.40 | 483 452 756 |
| 370.4 | 3.27 | 3.21 | 4.46 | 670 663 782 |
| 380.4 | 3.52 | 3.37 | 4.30 | 714 699 789 |
| 390.4 | 4.32 | 3.74 | 4.52 | 811 755 830 |
| 400.4 | 5.19 | 4.66 | 4.68 | 912 865 866 |
| 410.4 | 5.96 | 5.41 | 4.82 | 1002 954 901 |
| 420.4 | 6.77 | 6.14 | 4.96 | 1094 1042 936 |
| 430.4 | 7.70 | 6.93 | 5.12 | 1194 1133 973 |
| 440.4 | 8.93 | 7.87 | 5.29 | 1316 1235 1013 |
| 450.4 | 11.02 | 9.08 | 5.48 | 1495 1357 1054 |
| 460.4 | 20.09 | 10.97 | 5.71 | 2064 1525 1101 |
| 470.4 | 4.56 | 14.56 | 5.96 | 1004 1795 1148 |
| 480.4 | 7.76 | -9.10 | 6.32 | 1338 – 1208 |
| 490.4 | 12.20 | 13.28 | 6.48 | 1713 1787 1249 |
| 500.4 | 47.71 | 58.16 | 7.31 | 3456 3816 1353 |
| 510.4 | -25.95 | -36.00 | 7.48 | – – 1396 |
| 520.4 | -8.82 | -8.42 | 8.60 | – – 1526 |
| 530.4 | 9.67 | 2.00 | 6.98 | 1650 751 1401 |
| 540.4 | -12.50 | -10.71 | 9.82 | – – 1693 |
| 550.4 | 21.31 | -77.10 | 16.37 | 2541 – 2227 |
| 560.4 | -10.39 | -35.41 | -377.29 | – – – |
| 570.4 | -15.27 | -5.36 | -27.17 | – – – |
| 580.4 | -13.63 | -11.00 | 6.85 | – – 1519 |
| 590.4 | -5.66 | -5.06 | 71.59 | – – 4995 |
| 600.4 | -3.17 | -2.53 | -18.11 | – – – |
| 610.4 | -3.78 | -2.53 | -9.57 | – – – |
| 620.4 | -1.91 | -1.59 | -4.46 | – – – |
| 630.4 | -1.09 | -0.93 | -2.33 | – – – |
| 640.4 | 0.04 | -0.42 | -0.27 | 123 – – |
| 650.4 | -0.23 | 0.02 | -1.04 | – 82 – |
| 660.4 | -2.22 | -0.66 | 1.06 | – – 679 |
| 670.4 | 0.98 | 0.11 | 3.11 | 664 220 1182 |
| 680.4 | 0.36 | 0.33 | 0.21 | 410 389 314 |
| 690.4 | 0.68 | 0.68 | 1.00 | 568 569 690 |
| 700.4 | 2.01 | 0.80 | 2.24 | 994 628 1049 |
| 710.4 | 0.98 | 1.16 | -2.43 | 704 765 – |
| 720.4 | 1.15 | 1.10 | 0.31 | 774 756 402 |
| 730.4 | 1.30 | 1.25 | 0.84 | 833 816 671 |
| 740.4 | 1.43 | 1.37 | 1.12 | 885 867 784 |
| 750.4 | 1.54 | 1.48 | 1.31 | 932 913 860 |
| 760.4 | 1.65 | 1.58 | 1.46 | 975 956 920 |
| 770.4 | 1.74 | 1.67 | 1.59 | 1016 996 970 |
| 780.4 | 1.83 | 1.75 | 1.69 | 1055 1034 1015 |
| 790.4 | 1.91 | 1.83 | 1.78 | 1091 1070 1056 |
| 800.4 | 1.98 | 1.90 | 1.86 | 1126 1104 1093 |
| 810.4 | 2.05 | 1.97 | 1.94 | 1160 1137 1128 |
| 820.4 | 2.11 | 2.03 | 2.00 | 1192 1168 1161 |
| 830.4 | 2.17 | 2.09 | 2.06 | 1223 1199 1192 |
| 840.4 | 2.23 | 2.14 | 2.11 | 1254 1229 1222 |
| 850.4 | 2.28 | 2.19 | 2.16 | 1283 1258 1251 |
| 860.4 | 2.33 | 2.24 | 2.21 | 1312 1286 1279 |
| 870.4 | 2.37 | 2.28 | 2.25 | 1341 1314 1306 |
| 880.4 | 2.42 | 2.32 | 2.29 | 1368 1341 1332 |
| 890.4 | 2.46 | 2.36 | 2.32 | 1395 1368 1358 |

Where some of the whole tensor's principal values are negative and others positive the crystal is hyperbolic, and guides light on cones. These are the ranges over which the number of negative values stays the same, leaving out those narrower than 3 cm⁻¹:

| From (cm⁻¹) | To (cm⁻¹) | Signs |
| --- | --- | --- |
| 179 | 187 | one principal value negative |
| 188 | 198 | one principal value negative |
| 324 | 350 | two negative |
| 509 | 518 | two negative |
| 545 | 551 | one principal value negative |
| 551 | 555 | two negative |
| 556 | 559 | two negative |
| 573 | 577 | two negative |
| 585 | 592 | two negative |
| 592 | 602 | all three negative |
| 602 | 606 | all three negative |
| 608 | 637 | all three negative |
| 656 | 659 | one principal value negative |
| 712 | 718 | one principal value negative |

A flat face binds a surface polariton near where ε rises through −1, and a small sphere resonates where it rises through −2. Taking each axis as if it were isotropic, and leaving out crossings that lie within 1 cm⁻¹ of a mode with strength along that axis:

| Axis | ε = −1 (cm⁻¹) | ε = −2 (cm⁻¹) |
| --- | --- | --- |
| x | 137, 303, 348, 467, 517, 541, 555, 562, 568, 606, 632, 643 | 137, 302, 345, 467, 517, 541, 555, 562, 568, 604, 619 |
| y | 303, 320, 347, 527, 541, 629 | 303, 320, 344, 522, 527, 541, 571, 601, 615 |
| z | 75, 187, 573, 643, 650, 714 | 75, 187, 573, 632, 672 |

With a break of under 0.5 cm⁻¹ taken as none, the widest band in which ε is under −1 is 578.9–605.7 cm⁻¹ along x, 602.2–629.3 cm⁻¹ along y and 607.6–637.5 cm⁻¹ along z. Such a band can end within 1 cm⁻¹ of a mode, and so at a crossing that the table leaves out.

Along x the end at 605.7 cm⁻¹ is only a weak mode's break. With breaks of under 2 cm⁻¹ passed over, as a little damping would close them, the band goes on to 631.6 cm⁻¹.

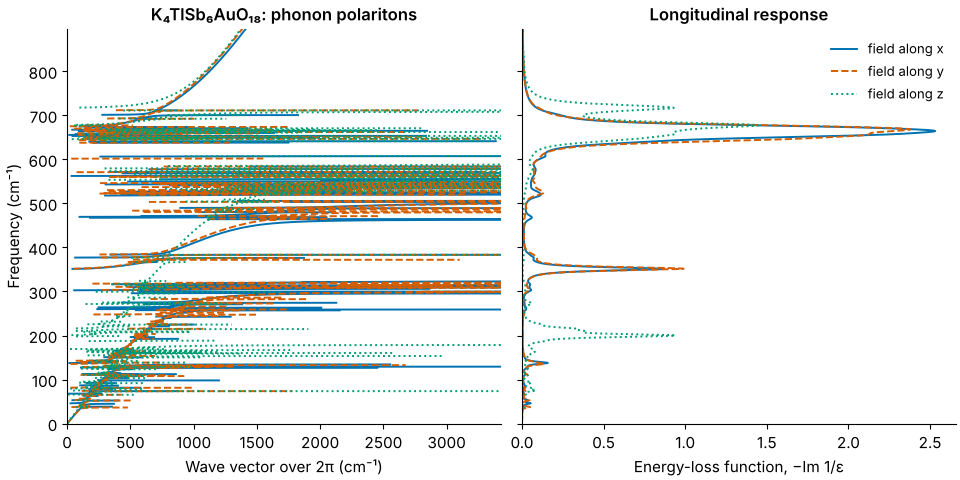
Left: the dispersion of light in ordering F1-14 (P1), without damping, for a field along each Cartesian axis. No wave travels where a curve is missing. Right: the energy-loss function with the assumed widths, which peaks at the longitudinal frequencies.

The widest ranges over which it is hyperbolic without a break, on a grid with steps of 0.15 cm⁻¹, are 321–353, 542–565 and 503–520 cm⁻¹.

## Ordering F1-3 (P1)

It stands for 26% of the polymorph at 300 K. Its modes are its own, so what follows isn't averaged with other orderings.

The modes are from r²SCAN+rVV10, and the response to a field from r²SCAN, in our DFT code.

Light and a polar vibration of the same frequency mix into a phonon polariton. Its wave vector is k = 2πν√ε(ν), where ε(ν) is ε∞ plus each mode's S/(ν₀² − ν²). The strengths S follow from the Born charges and the modes, and are printed in the log of the infrared spectrum.

With ε∞ of 3.623, 3.587 and 3.193 along x, y and z, and without damping, these give the following. A dash marks a negative permittivity, at which no wave travels. Only the diagonal is used, which is approximate in a crystal of this low symmetry.

| cm⁻¹ | ε xx | ε yy | ε zz | k/2π along x, y, z's fields (cm⁻¹) |
| --- | --- | --- | --- | --- |
| 10.4 | 8.38 | 8.83 | 6.65 | 30 31 27 |
| 20.4 | 8.48 | 9.05 | 6.73 | 59 61 53 |
| 30.4 | 8.70 | 9.64 | 6.88 | 90 94 80 |
| 40.4 | 9.73 | 13.93 | 7.31 | 126 151 109 |
| 50.4 | 24.34 | 4.04 | 8.04 | 249 101 143 |
| 60.4 | 5.82 | 7.10 | 8.75 | 146 161 179 |
| 70.4 | 8.23 | 7.89 | 2.12 | 202 198 102 |
| 80.4 | 9.60 | 11.25 | 6.28 | 249 270 201 |
| 90.4 | 10.47 | 7.53 | 6.37 | 293 248 228 |
| 100.4 | 7.97 | 8.26 | 1.74 | 283 288 132 |
| 110.4 | 10.07 | 8.78 | 6.61 | 350 327 284 |
| 120.4 | 9.44 | 9.29 | 5.79 | 370 367 290 |
| 130.4 | 10.04 | 16.39 | 6.91 | 413 528 343 |
| 140.4 | -3.24 | 4.56 | 6.15 | – 300 348 |
| 150.4 | 9.22 | 7.04 | 9.80 | 457 399 471 |
| 160.4 | 7.03 | 7.56 | 10.98 | 425 441 532 |
| 170.4 | 6.95 | 7.25 | 28.54 | 449 459 910 |
| 180.4 | 7.55 | 7.95 | -23.94 | 496 509 – |
| 190.4 | 8.06 | 8.32 | -0.68 | 541 549 – |
| 200.4 | 7.74 | 7.96 | -0.58 | 558 565 – |
| 210.4 | 8.63 | 8.78 | 6.99 | 618 623 556 |
| 220.4 | 9.19 | 9.27 | 1.00 | 668 671 221 |
| 230.4 | 9.64 | 9.44 | 1.99 | 715 708 325 |
| 240.4 | 10.39 | 10.80 | 2.67 | 775 790 393 |
| 250.4 | 10.97 | 8.65 | 3.06 | 829 736 438 |
| 260.4 | 44.92 | 9.88 | 3.53 | 1745 819 489 |
| 270.4 | 12.37 | 12.68 | 5.11 | 951 963 612 |
| 280.4 | 13.42 | 15.56 | 3.13 | 1027 1106 496 |
| 290.4 | 18.99 | 19.70 | 3.58 | 1266 1289 549 |
| 300.4 | -214.14 | -48.43 | -2.45 | – – – |
| 310.4 | 4.34 | 27.91 | 3.89 | 646 1640 612 |
| 320.4 | 10.76 | -40.91 | 3.57 | 1051 – 605 |
| 330.4 | -18.26 | -13.59 | 3.91 | – – 653 |
| 340.4 | -4.24 | -3.80 | 4.07 | – – 687 |
| 350.4 | -0.38 | -0.34 | 4.21 | – – 719 |
| 360.4 | 1.68 | 1.64 | 4.35 | 467 462 752 |
| 370.4 | 3.06 | 3.49 | 4.24 | 648 692 762 |
| 380.4 | 2.92 | 3.70 | 4.44 | 651 732 802 |
| 390.4 | 4.24 | 3.58 | 4.58 | 804 739 836 |
| 400.4 | 5.11 | 4.68 | 4.71 | 905 867 869 |
| 410.4 | 5.88 | 5.48 | 4.84 | 995 960 902 |
| 420.4 | 6.67 | 6.23 | 4.97 | 1086 1049 937 |
| 430.4 | 7.59 | 7.03 | 5.12 | 1186 1141 974 |
| 440.4 | 8.78 | 7.97 | 5.29 | 1305 1243 1013 |
| 450.4 | 10.73 | 9.15 | 5.48 | 1476 1362 1054 |
| 460.4 | 18.26 | 10.86 | 5.71 | 1967 1517 1100 |
| 470.4 | -12.39 | 13.19 | 5.95 | – 1708 1147 |
| 480.4 | 7.01 | 4.11 | 6.30 | 1272 974 1205 |
| 490.4 | 15.44 | 13.15 | 6.49 | 1927 1778 1250 |
| 500.4 | 35.17 | 46.33 | 7.10 | 2968 3406 1333 |
| 510.4 | -48.05 | 22.26 | 7.55 | – 2408 1403 |
| 520.4 | -5.36 | -9.24 | 8.41 | – – 1509 |
| 530.4 | 8.23 | 6.65 | 5.56 | 1521 1367 1251 |
| 540.4 | 14.53 | -15.94 | 10.19 | 2060 – 1725 |
| 550.4 | -158.65 | -59.72 | -9.01 | – – – |
| 560.4 | 27.89 | 30.16 | 16.30 | 2959 3078 2263 |
| 570.4 | -13.55 | -12.76 | -4.21 | – – – |
| 580.4 | -12.65 | -8.62 | 13.88 | – – 2162 |
| 590.4 | -5.36 | -3.32 | 165.56 | – – 7597 |
| 600.4 | -2.75 | -2.97 | -16.12 | – – – |
| 610.4 | -3.38 | -2.44 | -8.70 | – – – |
| 620.4 | -1.89 | -1.52 | -4.48 | – – – |
| 630.4 | -1.11 | -0.88 | -2.43 | – – – |
| 640.4 | -0.51 | -0.28 | -1.02 | – – – |
| 650.4 | 1.56 | 16.45 | 22.33 | 813 2638 3074 |
| 660.4 | -0.09 | -0.68 | 2.76 | – – 1098 |
| 670.4 | -0.95 | -1.29 | -63.79 | – – – |
| 680.4 | 0.29 | 0.34 | 0.02 | 365 394 100 |
| 690.4 | 0.76 | 0.66 | 1.60 | 602 562 874 |
| 700.4 | 1.07 | 0.90 | 1.76 | 726 665 930 |
| 710.4 | 0.95 | 0.99 | -3.34 | 693 708 – |
| 720.4 | 1.12 | 1.17 | 0.31 | 763 778 403 |
| 730.4 | 1.27 | 1.30 | 0.84 | 823 834 670 |
| 740.4 | 1.40 | 1.42 | 1.11 | 876 884 782 |
| 750.4 | 1.51 | 1.53 | 1.31 | 923 929 858 |
| 760.4 | 1.62 | 1.63 | 1.46 | 967 972 917 |
| 770.4 | 1.71 | 1.72 | 1.58 | 1008 1011 968 |
| 780.4 | 1.80 | 1.81 | 1.68 | 1046 1049 1013 |
| 790.4 | 1.88 | 1.88 | 1.78 | 1083 1085 1053 |
| 800.4 | 1.95 | 1.95 | 1.86 | 1118 1119 1091 |
| 810.4 | 2.02 | 2.02 | 1.93 | 1151 1152 1125 |
| 820.4 | 2.08 | 2.08 | 1.99 | 1184 1183 1158 |
| 830.4 | 2.14 | 2.14 | 2.05 | 1215 1214 1190 |
| 840.4 | 2.20 | 2.19 | 2.11 | 1245 1244 1220 |
| 850.4 | 2.25 | 2.24 | 2.15 | 1275 1273 1248 |
| 860.4 | 2.30 | 2.29 | 2.20 | 1304 1302 1276 |
| 870.4 | 2.34 | 2.33 | 2.24 | 1332 1329 1303 |
| 880.4 | 2.38 | 2.37 | 2.28 | 1359 1357 1329 |
| 890.4 | 2.42 | 2.41 | 2.32 | 1387 1383 1355 |

Where some of the whole tensor's principal values are negative and others positive the crystal is hyperbolic, and guides light on cones. These are the ranges over which the number of negative values stays the same, leaving out those narrower than 3 cm⁻¹:

| From (cm⁻¹) | To (cm⁻¹) | Signs |
| --- | --- | --- |
| 178 | 183 | one principal value negative |
| 183 | 191 | one principal value negative |
| 319 | 322 | one principal value negative |
| 325 | 351 | two negative |
| 511 | 519 | two negative |
| 552 | 556 | two negative |
| 557 | 561 | one principal value negative |
| 561 | 566 | two negative |
| 578 | 586 | two negative |
| 587 | 591 | two negative |
| 591 | 603 | all three negative |
| 606 | 638 | all three negative |
| 638 | 642 | all three negative |
| 671 | 675 | one principal value negative |
| 712 | 717 | one principal value negative |

A flat face binds a surface polariton near where ε rises through −1, and a small sphere resonates where it rises through −2. Taking each axis as if it were isotropic, and leaving out crossings that lie within 1 cm⁻¹ of a mode with strength along that axis:

| Axis | ε = −1 (cm⁻¹) | ε = −2 (cm⁻¹) |
| --- | --- | --- |
| x | 52, 141, 303, 316, 348, 468, 507, 522, 538, 545, 549, 560, 577, 605, 632 | 52, 141, 303, 316, 345, 468, 507, 522, 538, 545, 549, 559, 567, 577, 602, 619 |
| y | 47, 135, 322, 348, 510, 541, 559, 566, 628 | 47, 322, 345, 510, 525, 541, 565, 614 |
| z | 70, 571, 587, 640, 672, 714 | 69, 190, 193, 571, 587, 633 |

With a break of under 0.5 cm⁻¹ taken as none, the widest band in which ε is under −1 is 606.2–631.9 cm⁻¹ along x, 574.5–628.4 cm⁻¹ along y and 591.2–640.5 cm⁻¹ along z. Such a band can end within 1 cm⁻¹ of a mode, and so at a crossing that the table leaves out.

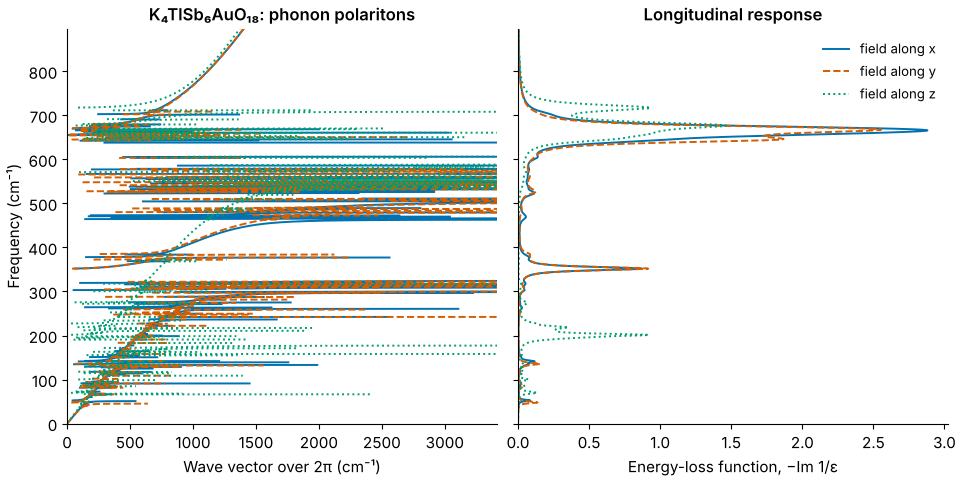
Left: the dispersion of light in ordering F1-3 (P1), without damping, for a field along each Cartesian axis. No wave travels where a curve is missing. Right: the energy-loss function with the assumed widths, which peaks at the longitudinal frequencies.

The widest ranges over which it is hyperbolic without a break, on a grid with steps of 0.15 cm⁻¹, are 323–352, 543–568 and 504–526 cm⁻¹.
